# Local structure and the atoms' vibrations: K3CrB2O6, polymorph S2

The nominal charges in K3CrB2O6 are K +1, Cr +3, B +3 and O -2.

The phonons here are calculated in the learned interatomic potential that was used for the structure search.

Total scattering and X-ray absorption fine structure see distances between atoms, blurred by vibration. Neighbours tend to move together, so the blur is less than their separate motions would give. For two atoms joined by the unit vector d, the mean square relative displacement is σ² = d·U₁·d + d·U₂·d − 2⟨(d·u₁)(d·u₂)⟩, where U is an atom's own mean square displacement and the last term is summed over all the phonons with their phases.

## Polymorph S2

The phonons are the learned potential's, from a supercell of 2856 atoms and a mesh of 10×10×6 wave vectors. Distances are those of its static structure, with no thermal expansion.

### Near contacts

Each row is a set of contacts that symmetry makes equal, in the first shell of its two elements. Two elements are listed if their shortest distance is within 1.25 times the larger of their nearest-neighbour distances. A shell ends at the widest gap in their distances that begins within 1.35 times the shortest. σ² is in Å². The last column is the share of the two atoms' separate motion at 300 K that their moving together removes.

| Pair | Length (Å) | In the primitive cell | σ² at 20 K | σ² at 100 K | σ² at 200 K | σ² at 300 K | σ² at 450 K | σ² at 600 K | Correlation |
| --- | --- | --- | --- | --- | --- | --- | --- | --- | --- |
| B–O | 1.358 | 2 | 0.0021 | 0.0021 | 0.0021 | 0.0021 | 0.0022 | 0.0024 | 83% |
| B–O | 1.363 | 2 | 0.0021 | 0.0021 | 0.0021 | 0.0021 | 0.0022 | 0.0024 | 82% |
| B–O | 1.385 | 2 | 0.0023 | 0.0023 | 0.0023 | 0.0023 | 0.0024 | 0.0026 | 88% |
| B–O | 1.392 | 2 | 0.0023 | 0.0023 | 0.0023 | 0.0023 | 0.0025 | 0.0027 | 86% |
| B–O | 1.393 | 2 | 0.0023 | 0.0023 | 0.0023 | 0.0023 | 0.0025 | 0.0027 | 85% |
| B–O | 1.396 | 2 | 0.0023 | 0.0023 | 0.0023 | 0.0024 | 0.0025 | 0.0028 | 84% |
| K–B | 3.066 | 2 | 0.0059 | 0.0078 | 0.0119 | 0.0165 | 0.0238 | 0.0311 | 36% |
| K–B | 3.067 | 2 | 0.0055 | 0.0066 | 0.0097 | 0.0131 | 0.0187 | 0.0243 | 43% |
| K–B | 3.124 | 2 | 0.0058 | 0.0079 | 0.0123 | 0.0171 | 0.0247 | 0.0323 | 36% |
| K–B | 3.136 | 2 | 0.0053 | 0.0068 | 0.0100 | 0.0138 | 0.0196 | 0.0257 | 32% |
| K–B | 3.293 | 2 | 0.0054 | 0.0067 | 0.0098 | 0.0133 | 0.0189 | 0.0246 | 46% |
| K–B | 3.303 | 2 | 0.0053 | 0.0066 | 0.0097 | 0.0132 | 0.0187 | 0.0245 | 33% |
| K–B | 3.324 | 2 | 0.0058 | 0.0076 | 0.0118 | 0.0164 | 0.0236 | 0.0309 | 28% |
| K–B | 3.373 | 2 | 0.0074 | 0.0122 | 0.0210 | 0.0302 | 0.0443 | 0.0585 | 9% |
| K–B | 3.506 | 2 | 0.0056 | 0.0070 | 0.0104 | 0.0142 | 0.0203 | 0.0265 | 36% |
| K–B | 3.600 | 2 | 0.0054 | 0.0068 | 0.0102 | 0.0140 | 0.0201 | 0.0262 | 35% |
| K–B | 3.708 | 2 | 0.0051 | 0.0064 | 0.0095 | 0.0131 | 0.0186 | 0.0243 | 31% |
| K–B | 3.717 | 2 | 0.0070 | 0.0106 | 0.0174 | 0.0247 | 0.0360 | 0.0475 | 1% |
| K–B | 3.831 | 2 | 0.0050 | 0.0060 | 0.0086 | 0.0116 | 0.0164 | 0.0214 | 41% |
| K–B | 3.890 | 2 | 0.0053 | 0.0067 | 0.0099 | 0.0136 | 0.0195 | 0.0254 | 37% |
| K–B | 4.019 | 2 | 0.0052 | 0.0063 | 0.0092 | 0.0126 | 0.0179 | 0.0234 | 33% |
| K–B | 4.100 | 2 | 0.0057 | 0.0075 | 0.0117 | 0.0163 | 0.0234 | 0.0308 | 25% |
| K–B | 4.106 | 2 | 0.0081 | 0.0142 | 0.0246 | 0.0356 | 0.0523 | 0.0692 | −4% |
| Cr–B | 2.406 | 2 | 0.0025 | 0.0026 | 0.0028 | 0.0032 | 0.0040 | 0.0049 | 71% |
| Cr–B | 2.420 | 2 | 0.0025 | 0.0025 | 0.0027 | 0.0031 | 0.0038 | 0.0046 | 73% |
| Cr–B | 3.131 | 2 | 0.0032 | 0.0036 | 0.0047 | 0.0060 | 0.0081 | 0.0103 | 54% |
| Cr–B | 3.179 | 2 | 0.0031 | 0.0035 | 0.0045 | 0.0057 | 0.0078 | 0.0099 | 51% |
| K–O | 2.574 | 2 | 0.0049 | 0.0055 | 0.0074 | 0.0099 | 0.0139 | 0.0181 | 61% |
| K–O | 2.616 | 2 | 0.0053 | 0.0059 | 0.0081 | 0.0108 | 0.0153 | 0.0200 | 55% |
| K–O | 2.618 | 2 | 0.0050 | 0.0056 | 0.0079 | 0.0106 | 0.0151 | 0.0197 | 50% |
| K–O | 2.625 | 2 | 0.0048 | 0.0054 | 0.0075 | 0.0100 | 0.0141 | 0.0184 | 49% |
| K–O | 2.628 | 2 | 0.0060 | 0.0071 | 0.0101 | 0.0138 | 0.0198 | 0.0260 | 63% |
| K–O | 2.634 | 2 | 0.0053 | 0.0060 | 0.0085 | 0.0115 | 0.0164 | 0.0215 | 49% |
| K–O | 2.644 | 2 | 0.0052 | 0.0062 | 0.0091 | 0.0125 | 0.0178 | 0.0234 | 45% |
| K–O | 2.648 | 2 | 0.0056 | 0.0064 | 0.0090 | 0.0122 | 0.0173 | 0.0227 | 52% |
| K–O | 2.668 | 2 | 0.0051 | 0.0062 | 0.0092 | 0.0126 | 0.0181 | 0.0237 | 36% |
| K–O | 2.673 | 2 | 0.0054 | 0.0068 | 0.0100 | 0.0138 | 0.0199 | 0.0261 | 39% |
| K–O | 2.715 | 2 | 0.0061 | 0.0072 | 0.0104 | 0.0143 | 0.0204 | 0.0268 | 49% |
| K–O | 2.720 | 2 | 0.0054 | 0.0072 | 0.0112 | 0.0157 | 0.0227 | 0.0298 | 26% |
| K–O | 2.729 | 2 | 0.0068 | 0.0081 | 0.0121 | 0.0168 | 0.0243 | 0.0319 | 41% |
| K–O | 2.841 | 2 | 0.0068 | 0.0089 | 0.0139 | 0.0195 | 0.0283 | 0.0372 | 23% |
| K–O | 2.939 | 2 | 0.0085 | 0.0122 | 0.0201 | 0.0289 | 0.0423 | 0.0560 | 29% |
| K–O | 2.945 | 2 | 0.0077 | 0.0124 | 0.0212 | 0.0305 | 0.0449 | 0.0594 | 8% |
| K–O | 3.007 | 2 | 0.0075 | 0.0103 | 0.0166 | 0.0236 | 0.0345 | 0.0455 | 15% |
| K–O | 3.050 | 2 | 0.0101 | 0.0163 | 0.0283 | 0.0411 | 0.0607 | 0.0804 | 1% |
| K–O | 3.066 | 2 | 0.0088 | 0.0130 | 0.0216 | 0.0311 | 0.0457 | 0.0605 | 4% |
| K–O | 3.201 | 2 | 0.0095 | 0.0152 | 0.0259 | 0.0375 | 0.0554 | 0.0734 | −9% |
| K–O | 3.248 | 2 | 0.0096 | 0.0159 | 0.0276 | 0.0401 | 0.0592 | 0.0786 | 1% |
| K–O | 3.376 | 2 | 0.0083 | 0.0117 | 0.0193 | 0.0276 | 0.0405 | 0.0535 | 9% |
| Cr–O | 1.983 | 2 | 0.0028 | 0.0028 | 0.0031 | 0.0036 | 0.0046 | 0.0058 | 73% |
| Cr–O | 1.997 | 2 | 0.0028 | 0.0029 | 0.0032 | 0.0037 | 0.0048 | 0.0060 | 73% |
| Cr–O | 2.019 | 2 | 0.0028 | 0.0029 | 0.0034 | 0.0041 | 0.0054 | 0.0068 | 70% |
| Cr–O | 2.020 | 2 | 0.0030 | 0.0031 | 0.0034 | 0.0041 | 0.0054 | 0.0067 | 68% |
| Cr–O | 2.025 | 2 | 0.0030 | 0.0031 | 0.0035 | 0.0042 | 0.0055 | 0.0069 | 67% |
| Cr–O | 2.026 | 2 | 0.0030 | 0.0031 | 0.0035 | 0.0043 | 0.0057 | 0.0072 | 72% |
| K–K | 3.129 | 2 | 0.0054 | 0.0071 | 0.0115 | 0.0164 | 0.0241 | 0.0319 | 52% |
| K–K | 3.160 | 2 | 0.0052 | 0.0068 | 0.0109 | 0.0156 | 0.0228 | 0.0301 | 39% |
| K–K | 3.219 | 2 | 0.0061 | 0.0086 | 0.0144 | 0.0207 | 0.0305 | 0.0404 | 45% |
| K–K | 3.240 | 2 | 0.0058 | 0.0080 | 0.0132 | 0.0189 | 0.0278 | 0.0368 | 48% |
| K–K | 3.581 | 2 | 0.0064 | 0.0096 | 0.0165 | 0.0239 | 0.0353 | 0.0467 | 31% |
| K–K | 3.585 | 2 | 0.0058 | 0.0081 | 0.0133 | 0.0192 | 0.0282 | 0.0374 | 27% |

Where a shell is narrow, a measurement sees its thermal σ² and the static variance of its lengths added together. By kind, and split at any gap of over 0.2 Å, these are:

| Pair | Contacts in the primitive cell | Mean length (Å) | Static variance (Å²) | Thermal σ² at 20 K (Å²) | At 300 K | Range of lengths (Å) | Range of σ² at 300 K |
| --- | --- | --- | --- | --- | --- | --- | --- |
| B–O | 12 | 1.381 | 0.0002 | 0.0022 | 0.0023 | 1.358 to 1.396 | 0.0021 to 0.0024 |
| K–B | 34 | 3.539 | 0.1242 | 0.0058 | 0.0170 | 3.066 to 4.106 | 0.0116 to 0.0356 |
| Cr–B from 2.41 Å | 4 | 2.413 | 0.0000 | 0.0025 | 0.0032 | 2.406 to 2.420 | 0.0031 to 0.0032 |
| Cr–B from 3.13 Å | 4 | 3.155 | 0.0006 | 0.0031 | 0.0059 | 3.131 to 3.179 | 0.0057 to 0.0060 |
| K–O | 44 | 2.826 | 0.0547 | 0.0067 | 0.0202 | 2.574 to 3.376 | 0.0099 to 0.0411 |
| Cr–O | 12 | 2.012 | 0.0003 | 0.0029 | 0.0040 | 1.983 to 2.026 | 0.0036 to 0.0043 |
| K–K from 3.13 Å | 8 | 3.187 | 0.0020 | 0.0056 | 0.0179 | 3.129 to 3.240 | 0.0156 to 0.0207 |
| K–K from 3.58 Å | 4 | 3.583 | 0.0000 | 0.0061 | 0.0215 | 3.581 to 3.585 | 0.0192 to 0.0239 |

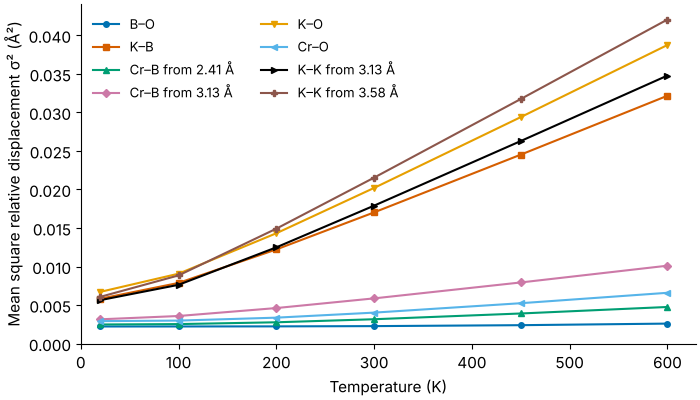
The mean σ² of each kind of near contact in S2. A stiff bond has a small value that rises slowly.

### Pair distribution

Every pair within 13.5 Å adds a Gaussian of variance σ² at its distance. With ρᵢⱼ(r) the pairs of two elements per Å and per atom, each counted from both of its atoms, ρ the atoms per Å³ and w an element's weight, G(r) = Σ wᵢ·wⱼ·ρᵢⱼ(r)/(⟨w⟩²·r) − 4πr·ρ. Here ρ = 1/13.350. For X-rays w is taken as the atomic number, and for neutrons it is the natural element's scattering length in pymatgen's table. At 300 K, in 1/Å²:

| r (Å) | X-rays | neutrons |
| --- | --- | --- |
| 1.20 | −1.13 | −1.12 |
| 1.30 | −0.74 | 0.79 |
| 1.40 | 0.26 | 5.18 |
| 1.50 | −1.32 | −1.01 |
| 1.60 | −1.51 | −1.51 |
| 1.70 | −1.60 | −1.60 |
| 1.80 | −1.67 | −1.68 |
| 1.90 | −0.72 | −1.16 |
| 2.00 | 2.42 | 0.65 |
| 2.10 | −0.32 | −1.00 |
| 2.20 | −1.91 | −1.77 |
| 2.30 | −1.41 | −0.34 |
| 2.40 | −0.21 | 1.13 |
| 2.50 | −0.12 | 0.27 |
| 2.60 | 0.67 | 0.00 |
| 2.70 | 0.69 | 0.28 |
| 2.80 | −0.16 | 0.25 |
| 2.90 | −0.38 | 0.58 |
| 3.00 | 0.18 | 0.86 |
| 3.10 | 1.11 | 0.60 |
| 3.20 | 1.67 | 0.25 |
| 3.30 | 1.34 | 0.12 |
| 3.40 | 0.55 | −0.19 |
| 3.50 | −0.17 | −0.87 |
| 3.60 | −0.78 | −1.24 |
| 3.70 | −0.72 | −0.87 |
| 3.80 | −0.33 | −0.39 |
| 3.90 | 0.08 | 0.29 |
| 4.00 | 0.74 | 1.50 |
| 4.10 | 0.45 | 1.10 |
| 4.20 | 0.01 | 0.20 |
| 4.30 | −0.15 | 0.02 |
| 4.40 | −0.18 | −0.06 |
| 4.50 | −0.01 | −0.35 |
| 4.60 | 0.05 | −0.70 |
| 4.70 | −0.34 | −1.18 |
| 4.80 | −0.77 | −1.59 |
| 4.90 | −0.75 | −1.52 |
| 5.00 | −0.33 | −0.90 |
| 5.10 | −0.03 | −0.13 |
| 5.20 | 0.07 | 0.49 |
| 5.30 | 0.35 | 1.07 |
| 5.40 | 0.56 | 0.97 |
| 5.50 | 0.04 | 0.22 |
| 5.60 | −0.60 | −0.37 |
| 5.70 | −0.71 | −0.50 |
| 5.80 | −0.24 | −0.26 |
| 5.90 | −0.03 | 0.08 |
| 6.00 | −0.05 | 0.31 |
| 6.10 | −0.01 | 0.31 |
| 6.20 | −0.01 | 0.20 |
| 6.30 | 0.08 | 0.14 |
| 6.40 | 0.28 | 0.23 |
| 6.50 | 0.62 | 0.59 |
| 6.60 | 1.12 | 1.27 |
| 6.70 | 1.49 | 1.66 |
| 6.80 | 1.47 | 1.36 |
| 6.90 | 1.14 | 0.98 |
| 7.00 | 0.45 | 0.59 |
| 7.10 | −0.36 | 0.03 |
| 7.20 | −0.80 | −0.20 |
| 7.30 | −0.76 | −0.07 |
| 7.40 | −0.67 | −0.07 |
| 7.50 | −0.69 | −0.10 |
| 7.60 | −0.75 | −0.17 |
| 7.70 | −0.83 | −0.44 |
| 7.80 | −0.71 | −0.59 |
| 7.90 | −0.53 | −0.64 |
| 8.00 | −0.35 | −0.60 |

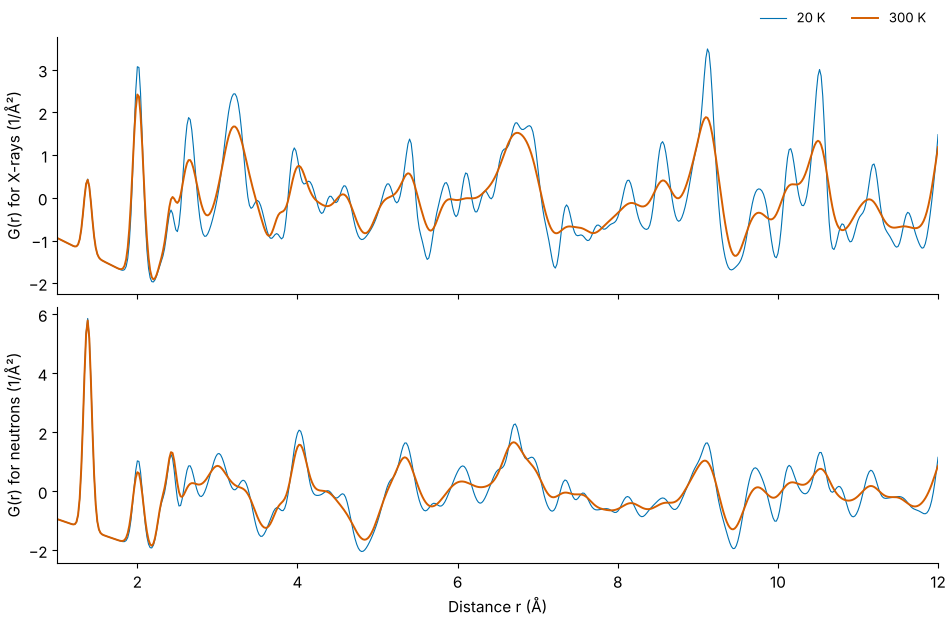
The reduced pair distribution function of S2 at 20 and 300 K, weighted for X-rays and for neutrons. The peaks' widths come from harmonic vibration alone, with no instrument's blur.

### Kinetic energies and isotopes

An atom's kinetic energy K is half of its share of every mode's energy, and its mean force constant is its mass times its mean square angular frequency. K exceeds the classical 3kT/2 by an amount that, when hot, goes as the force constant over the mass, so among one element's sites the stiffest draws the heavy isotopes most. Modes too soft to count elsewhere are given their classical energy here. For a nominal isotope one unit heavier than the element's mean mass m, whether or not it has one, ln β = (K/kT − 3/2)/(m + 1), to first order in the mass. For the first site below at 300 K that is (88.978/25.852 − 1.5)/(10.81 + 1) = 164.42×10⁻³. Between two phases at equilibrium the difference of their 1000 ln β is the vibrational part of the fractionation, per thousand. In the heaviest elements the nucleus's size matters more.

| Element | Atoms | Nearest neighbour (Å) | K at 20 K (meV) | K at 300 K | K at 600 K | Force constant (N/m) | 1000 ln β at 300 K | At 600 K |
| --- | --- | --- | --- | --- | --- | --- | --- | --- |
| B | 2 | 1.358 | 83.162 | 88.978 | 109.412 | 615 | 164.42 | 52.17 |
| B | 2 | 1.363 | 83.791 | 89.517 | 109.791 | 623 | 166.19 | 52.79 |
| O | 2 | 1.396 | 45.907 | 58.862 | 89.161 | 314 | 45.70 | 13.20 |
| O | 2 | 1.363 | 42.902 | 57.718 | 88.766 | 309 | 43.10 | 12.75 |
| O | 2 | 1.385 | 47.061 | 59.597 | 89.634 | 328 | 47.37 | 13.74 |
| O | 2 | 1.392 | 44.554 | 58.124 | 88.768 | 304 | 44.02 | 12.76 |
| O | 2 | 1.393 | 45.137 | 58.346 | 88.888 | 307 | 44.53 | 12.89 |
| O | 2 | 1.358 | 43.269 | 58.059 | 89.011 | 316 | 43.87 | 13.03 |
| K | 2 | 2.618 | 14.651 | 40.818 | 78.591 | 64 | 1.97 | 0.50 |
| K | 2 | 2.574 | 13.897 | 40.710 | 78.537 | 61 | 1.86 | 0.47 |
| K | 2 | 2.628 | 13.062 | 40.445 | 78.401 | 53 | 1.61 | 0.41 |
| Cr | 2 | 1.983 | 29.332 | 47.280 | 82.063 | 380 | 6.21 | 1.64 |

## Limits

As a test, six supercells were drawn from the harmonic phonons' own distribution of displacements, with zero-point motion. This is the rms force that the harmonic constants miss in them, as a share of the whole, at the first of 100, 300 and 600 K where it passes 40%. The test's supercell is smaller than the phonons', and has harmonic constants of its own. A large share need not shift an element's mean frequency much.

| T (K) | All atoms of S2 | B | O | K | Cr |
| --- | --- | --- | --- | --- | --- |
| 600 | 30% | 25% | 32% | 44% | 29% |

The motion is harmonic, so the peaks are symmetric. These values have no error bar of their own. The potential has no spins, so magnetic order, its heat capacity and its coupling to the lattice are left out. For K in S2 44% of the rms force isn't harmonic at 600 K, so that element's motion is rough from there. No separate long-range electric term is added to the phonons, so the splitting of longitudinal from transverse optical modes is missing at Γ and rough near it. The list of K–K contacts stops at a gap after 3.585 Å. The next, at 4.184 Å, is still a close one, so the count doesn't give the coordination number. Neutrons are strongly absorbed by natural B, and that absorption is left out.
